# Thermal expansion and heat capacity: Na4SrTe2F2, polymorph F1

The nominal charges in Na4SrTe2F2 are Na +1, Sr +2, Te -2 and F -1.

The phonons here are calculated in the learned interatomic potential that was used for the structure search.

A harmonic crystal doesn't expand. A real one does because its frequencies change with strain, so that straining it can lower the phonons' free energy at the cost of some elastic energy. Two routes are taken. The first expands to first order about the static structure, which gives every direction. The second finds the least of the free energy over several volumes, which also gives the bulk modulus against temperature, but it keeps the static shape of the cell at each volume. Neither includes the change of frequency that the phonons' own amplitudes bring.

Polymorph F1's values are those of ordering F1-1 (Cmcm, 18 atoms) alone. It stands for 100% of the weight at 300 K, which is its own and that of any other orderings that weren't calculated and are assigned to it. It is periodic, so disorder among the sites isn't included.

## Polymorph F1

The ordering (Cmcm, 18 atoms) was taken from DFT and relaxed again in the learned potential, since phonons need a structure at rest in the forces that are used. Its volume went from 21.991 to 21.986 Å³ per atom, a change of 0.0%, and the furthest that an atom moved within the cell was 0.025 Å. The conventional cell is then a = 4.547, b = 26.339 and c = 6.609 Å, with α = 90.0°, β = 90.0° and γ = 90.0°.

The force constants come from moving each of the 18 atoms of the primitive cell by ±0.02 Å along three axes, in a supercell of 1872 atoms whose shortest repeat is 36.2 Å. On a mesh of 16×10×6 wave vectors, which avoids Γ, the frequencies reach 9.84 THz and average 4.77 THz. The lowest is 0.26 THz, so none is imaginary.

The mesh's modes are spread as follows, per atom of the crystal. Each mode is divided among the elements by their shares of its kinetic energy.

| Frequency (THz) | All | F | Na | Sr | Te |
| --- | --- | --- | --- | --- | --- |
| 0.00 to 0.33 | 0.0007 | 0.0001 | 0.0001 | 0.0001 | 0.0004 |
| 0.33 to 0.66 | 0.0037 | 0.0003 | 0.0007 | 0.0007 | 0.0020 |
| 0.66 to 0.98 | 0.0103 | 0.0008 | 0.0019 | 0.0019 | 0.0058 |
| 0.98 to 1.31 | 0.0266 | 0.0017 | 0.0044 | 0.0051 | 0.0154 |
| 1.31 to 1.64 | 0.0823 | 0.0034 | 0.0103 | 0.0209 | 0.0477 |
| 1.64 to 1.97 | 0.0951 | 0.0032 | 0.0095 | 0.0206 | 0.0618 |
| 1.97 to 2.30 | 0.1693 | 0.0042 | 0.0120 | 0.0276 | 0.1255 |
| 2.30 to 2.62 | 0.1976 | 0.0041 | 0.0175 | 0.0254 | 0.1506 |
| 2.62 to 2.95 | 0.2213 | 0.0053 | 0.0567 | 0.0437 | 0.1156 |
| 2.95 to 3.28 | 0.1928 | 0.0058 | 0.0888 | 0.0404 | 0.0578 |
| 3.28 to 3.61 | 0.2044 | 0.0096 | 0.1198 | 0.0364 | 0.0387 |
| 3.61 to 3.94 | 0.1704 | 0.0074 | 0.1068 | 0.0370 | 0.0192 |
| 3.94 to 4.26 | 0.1078 | 0.0075 | 0.0782 | 0.0153 | 0.0068 |
| 4.26 to 4.59 | 0.1326 | 0.0089 | 0.1074 | 0.0094 | 0.0070 |
| 4.59 to 4.92 | 0.1490 | 0.0279 | 0.1067 | 0.0101 | 0.0043 |
| 4.92 to 5.25 | 0.1197 | 0.0221 | 0.0887 | 0.0065 | 0.0024 |
| 5.25 to 5.58 | 0.1223 | 0.0178 | 0.1005 | 0.0034 | 0.0007 |
| 5.58 to 5.90 | 0.0910 | 0.0145 | 0.0753 | 0.0010 | 0.0002 |
| 5.90 to 6.23 | 0.0878 | 0.0270 | 0.0519 | 0.0085 | 0.0005 |
| 6.23 to 6.56 | 0.0473 | 0.0129 | 0.0298 | 0.0044 | 0.0003 |
| 6.56 to 6.89 | 0.0773 | 0.0469 | 0.0286 | 0.0013 | 0.0005 |
| 6.89 to 7.21 | 0.0924 | 0.0685 | 0.0209 | 0.0020 | 0.0009 |
| 7.21 to 7.54 | 0.1010 | 0.0638 | 0.0347 | 0.0018 | 0.0007 |
| 7.54 to 7.87 | 0.0362 | 0.0262 | 0.0089 | 0.0008 | 0.0003 |
| 7.87 to 8.20 | 0.0814 | 0.0601 | 0.0171 | 0.0038 | 0.0004 |
| 8.20 to 8.53 | 0.1366 | 0.0880 | 0.0453 | 0.0027 | 0.0005 |
| 8.53 to 8.85 | 0.0873 | 0.0530 | 0.0335 | 0.0004 | 0.0003 |
| 8.85 to 9.18 | 0.0753 | 0.0365 | 0.0375 | 0.0009 | 0.0004 |
| 9.18 to 9.51 | 0.0689 | 0.0323 | 0.0355 | 0.0007 | 0.0003 |
| 9.51 to 9.84 | 0.0116 | 0.0069 | 0.0044 | 0.0003 | 0.0001 |

### Heat capacity and entropy

With x = hν/kT, a mode adds k·x²eˣ/(eˣ − 1)² to the heat capacity, k[x/(eˣ − 1) − ln(1 − e⁻ˣ)] to the entropy, and hν/2 + kT ln(1 − e⁻ˣ) to the free energy. These are averaged over the mesh, and given per atom. The mean square frequency is 28.01 THz², which corresponds to a Debye temperature of (h/k)·√(5⟨ν²⟩/3) = 328 K.

| T (K) | Free energy (meV) | Energy (meV) | Entropy (k) | Cv (k) | Cv (J/(g K)) |
| --- | --- | --- | --- | --- | --- |
| 0 | 29.59 | 29.59 | 0.0000 | 0.0000 | 0.0000 |
| 30 | 29.49 | 29.89 | 0.1549 | 0.4132 | 0.0654 |
| 40 | 29.29 | 30.37 | 0.3143 | 0.7090 | 0.1122 |
| 50 | 28.94 | 31.11 | 0.5033 | 0.9915 | 0.1569 |
| 75 | 27.30 | 33.90 | 1.0212 | 1.5706 | 0.2486 |
| 100 | 24.55 | 37.75 | 1.5319 | 1.9732 | 0.3123 |
| 125 | 20.73 | 42.31 | 2.0034 | 2.2447 | 0.3553 |
| 150 | 15.95 | 47.36 | 2.4300 | 2.4288 | 0.3844 |
| 200 | 3.85 | 58.35 | 3.1622 | 2.6474 | 0.4190 |
| 250 | −11.12 | 70.03 | 3.7667 | 2.7637 | 0.4374 |
| 300 | −28.48 | 82.09 | 4.2770 | 2.8316 | 0.4482 |
| 350 | −47.87 | 94.39 | 4.7170 | 2.8742 | 0.4549 |
| 400 | −69.05 | 106.84 | 5.1028 | 2.9027 | 0.4594 |
| 450 | −91.79 | 119.39 | 5.4459 | 2.9226 | 0.4626 |
| 500 | −115.93 | 132.02 | 5.7546 | 2.9369 | 0.4649 |
| 600 | −167.90 | 157.42 | 6.2919 | 2.9559 | 0.4679 |
| 700 | −224.13 | 182.94 | 6.7484 | 2.9675 | 0.4697 |
| 800 | −284.03 | 208.55 | 7.1452 | 2.9750 | 0.4709 |
| 900 | −347.15 | 234.21 | 7.4959 | 2.9802 | 0.4717 |
| 1000 | −413.12 | 259.91 | 7.8101 | 2.9840 | 0.4723 |

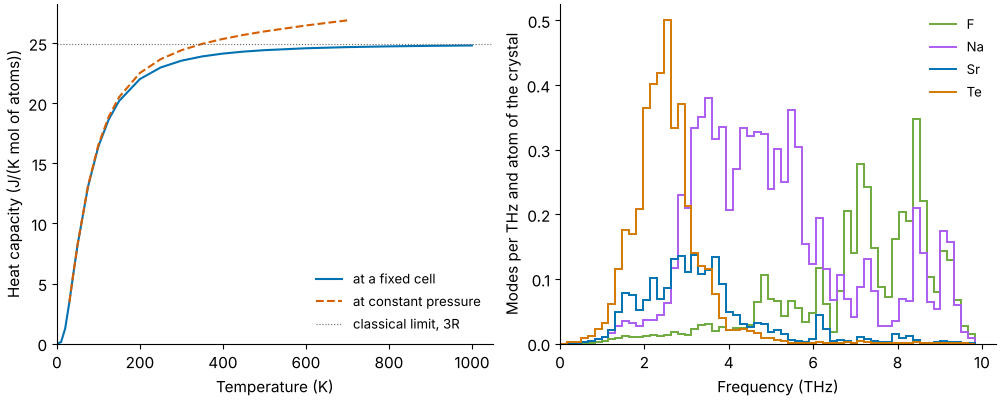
The lattice's heat capacity in F1 (left), and the density of the phonons from which it comes, divided among the elements by their shares of each mode's kinetic energy (right). The curve at constant pressure ends before the strain from warming passes 1.7% in the mean or 3% in one direction.

### Stiffness

The cell was strained by ±0.6% in each of the six Voigt directions, with shears as engineering strains, and its atoms were relaxed each time. x, y and z are the Cartesian axes in which the conventional cell's unit vectors are a = (1.000, 0.000, 0.000), b = (0.000, 1.000, 0.000), c = (0.000, 0.000, 1.000). Stresses are in GPa, and positive in tension.

| Strain | xx | yy | zz | yz | xz | xy | Energy (meV/atom) | Largest shift (Å) |
| --- | --- | --- | --- | --- | --- | --- | --- | --- |
| +xx | 0.454 | 0.161 | 0.098 | 0.000 | 0.000 | 0.000 | 0.187 | 0.007 |
| −xx | −0.483 | −0.168 | −0.100 | 0.000 | 0.000 | 0.000 | 0.196 | 0.007 |
| +yy | 0.162 | 0.328 | 0.117 | 0.000 | 0.000 | 0.000 | 0.135 | 0.005 |
| −yy | −0.167 | −0.344 | −0.121 | 0.000 | 0.000 | 0.000 | 0.139 | 0.004 |
| +zz | 0.099 | 0.116 | 0.432 | 0.000 | 0.000 | 0.000 | 0.178 | 0.005 |
| −zz | −0.101 | −0.122 | −0.450 | 0.000 | 0.000 | 0.000 | 0.183 | 0.006 |
| +yz | −0.001 | 0.000 | 0.000 | 0.134 | 0.000 | 0.000 | 0.054 | 0.008 |
| −yz | −0.001 | 0.000 | 0.000 | −0.134 | 0.000 | 0.000 | 0.054 | 0.008 |
| +xz | −0.001 | −0.001 | −0.001 | 0.000 | 0.143 | 0.000 | 0.057 | 0.000 |
| −xz | −0.001 | −0.001 | −0.001 | 0.000 | −0.143 | 0.000 | 0.057 | 0.000 |
| +xy | −0.002 | −0.001 | −0.001 | 0.000 | 0.000 | 0.157 | 0.063 | 0.004 |
| −xy | −0.002 | −0.001 | −0.001 | 0.000 | 0.000 | −0.157 | 0.063 | 0.004 |

Each column of the stiffness is the difference between two such stresses over 0.012. So C₁₁ = (0.454 − (−0.483))/0.012 = 78.1 GPa. Making the matrix symmetric and giving it the relaxed structure's symmetry changes no entry by more than 0.1 GPa.

| C (GPa) | xx | yy | zz | yz | xz | xy |
| --- | --- | --- | --- | --- | --- | --- |
| xx | 78.1 | 27.4 | 16.6 | 0.0 | 0.0 | 0.0 |
| yy | 27.4 | 56.0 | 19.8 | 0.0 | 0.0 | 0.0 |
| zz | 16.6 | 19.8 | 73.5 | 0.0 | 0.0 | 0.0 |
| yz | 0.0 | 0.0 | 0.0 | 22.4 | 0.0 | 0.0 |
| xz | 0.0 | 0.0 | 0.0 | 0.0 | 23.8 | 0.0 |
| xy | 0.0 | 0.0 | 0.0 | 0.0 | 0.0 | 26.1 |

Its least eigenvalue is 22.4 GPa, so it resists every strain. Its inverse is the compliance S, and one over the sum of S's upper left nine entries is the static bulk modulus under even pressure, 36.8 GPa.

### Grüneisen parameters

The force constants were calculated again in each of the twelve strained cells. A mode with eigenvector e and angular frequency ω then has γᵢ = −⟨e|∂D/∂εᵢ|e⟩/(2ω²) = −∂ln ω/∂εᵢ, where D is the dynamical matrix, and its volume parameter is the mean of γ along x, y and z. The optical modes at Γ are these. Each tensor is given the relaxed structure's symmetry, since a supercell can have less. Modes within 0.005 THz share their mean. No separate long-range electric term is added to the phonons, so the splitting of longitudinal from transverse optical modes is missing at Γ and rough near it.

| Mode | THz | Mostly | γ xx | γ yy | γ zz | γ volume |
| --- | --- | --- | --- | --- | --- | --- |
| 4 | 1.53 | Te 57% | 0.96 | −0.03 | 1.15 | 0.70 |
| 5 | 1.71 | Te 72% | 3.85 | 1.48 | 0.67 | 2.00 |
| 6 | 1.77 | Te 60% | 1.19 | 2.40 | 1.10 | 1.56 |
| 7 | 1.77 | Te 78% | 1.19 | 2.40 | 1.10 | 1.56 |
| 8 | 2.02 | Te 69% | 1.95 | 4.10 | 0.77 | 2.27 |
| 9 | 2.07 | Te 92% | 2.32 | 1.77 | 0.97 | 1.69 |
| 10 | 2.26 | Te 49% | 0.51 | 1.15 | 0.08 | 0.58 |
| 11 | 2.44 | Te 95% | 1.05 | 2.38 | 0.45 | 1.29 |
| 12 | 2.47 | Te 78% | 0.87 | 1.48 | 1.25 | 1.20 |
| 13 | 2.67 | Sr 63% | 1.71 | 1.78 | 0.83 | 1.44 |
| 14 | 2.74 | Sr 56% | 2.54 | 1.96 | 0.14 | 1.55 |
| 15 | 2.76 | Na 91% | 4.45 | 1.73 | 2.37 | 2.85 |
| 16 | 2.92 | Sr 46% | 3.06 | 2.90 | 0.85 | 2.27 |
| 17 | 3.25 | Te 53% | 2.70 | 3.69 | 0.80 | 2.40 |
| 18 | 3.27 | Na 75% | 2.64 | 1.75 | 2.36 | 2.25 |
| 19 | 3.45 | Na 59% | 0.54 | 0.41 | 5.34 | 2.10 |
| 20 | 3.59 | Sr 38% | 1.60 | 0.89 | 3.00 | 1.83 |
| 21 | 3.60 | Na 55% | 1.60 | 0.89 | 3.00 | 1.83 |
| 22 | 3.70 | Te 41% | 0.62 | 0.74 | 4.94 | 2.10 |
| 23 | 3.77 | Na 78% | 1.54 | 1.38 | 2.83 | 1.92 |
| 24 | 3.81 | Na 85% | 0.98 | 2.90 | 1.22 | 1.70 |
| 25 | 3.90 | Na 55% | −0.19 | 0.53 | 5.47 | 1.94 |
| 26 | 3.92 | Na 88% | 0.52 | 4.78 | 0.70 | 2.00 |
| 27 | 3.97 | Na 68% | 1.50 | 1.55 | 1.12 | 1.39 |
| 28 | 4.11 | Na 100% | 2.54 | 1.36 | 0.86 | 1.59 |
| 29 | 4.21 | Na 100% | 2.03 | 1.84 | 0.80 | 1.56 |
| 30 | 4.35 | Na 52% | 2.10 | 1.11 | 1.48 | 1.56 |
| 31 | 4.36 | Na 99% | 2.31 | 1.19 | 0.73 | 1.41 |
| 32 | 4.49 | Na 95% | 1.95 | 1.02 | 1.09 | 1.35 |
| 33 | 4.75 | Na 64% | 0.19 | 1.63 | 1.58 | 1.13 |
| 34 | 5.01 | Na 71% | 1.56 | 1.80 | 1.53 | 1.63 |
| 35 | 5.08 | Na 58% | 0.26 | 0.59 | 0.75 | 0.53 |
| 36 | 5.42 | Na 73% | 0.65 | 0.77 | 0.60 | 0.67 |
| 37 | 5.78 | Na 86% | 0.65 | 1.38 | 1.06 | 1.03 |
| 38 | 5.94 | Na 75% | 0.90 | 0.56 | 0.50 | 0.65 |
| 39 | 6.08 | Na 75% | 0.56 | 0.61 | 0.93 | 0.70 |
| 40 | 6.12 | Na 77% | 1.39 | 0.84 | 1.12 | 1.12 |
| 41 | 6.84 | F 94% | −0.02 | 2.31 | 2.45 | 1.58 |
| 42 | 6.93 | F 59% | 0.95 | 1.78 | 1.50 | 1.41 |
| 43 | 6.99 | F 85% | −0.08 | 3.18 | 3.34 | 2.15 |
| 44 | 7.28 | Na 79% | 0.51 | 1.99 | 2.11 | 1.54 |
| 45 | 7.31 | F 49% | 0.18 | 1.29 | 1.29 | 0.92 |
| 46 | 7.90 | F 61% | 0.29 | 2.73 | 2.30 | 1.77 |
| 47 | 7.92 | F 88% | 5.06 | 2.26 | 0.21 | 2.51 |
| 48 | 7.93 | F 87% | 4.99 | 2.21 | 0.22 | 2.47 |
| 49 | 8.40 | F 50% | 0.23 | 2.36 | 1.94 | 1.51 |
| 50 | 8.44 | Na 51% | 0.27 | 2.50 | 1.98 | 1.59 |
| 51 | 8.63 | F 57% | 7.21 | 0.11 | 0.04 | 2.45 |
| 52 | 8.65 | F 56% | 7.28 | 0.09 | 0.11 | 2.49 |
| 53 | 9.30 | Na 53% | 0.58 | 1.77 | 1.61 | 1.32 |
| 54 | 9.45 | F 54% | 0.58 | 1.67 | 1.72 | 1.32 |

Over the whole mesh, with the branches numbered by frequency at each wave vector:

| Branch | Range (THz) | Mean γ | Its standard deviation | Heat capacity at 300 K (k) | Mostly |
| --- | --- | --- | --- | --- | --- |
| 1 | 0.26 to 1.66 | 1.72 | 0.52 | 0.996 | Te 56% |
| 2 | 0.31 to 1.88 | 1.47 | 0.37 | 0.995 | Te 55% |
| 3 | 0.46 to 2.24 | 1.46 | 0.30 | 0.994 | Te 69% |
| 4 | 1.07 to 2.32 | 1.21 | 0.28 | 0.992 | Te 67% |
| 5 | 1.20 to 2.42 | 1.44 | 0.19 | 0.991 | Te 73% |
| 6 | 1.56 to 2.45 | 1.36 | 0.22 | 0.990 | Te 73% |
| 7 | 1.84 to 2.47 | 1.44 | 0.18 | 0.989 | Te 78% |
| 8 | 1.98 to 2.57 | 1.49 | 0.21 | 0.988 | Te 80% |
| 9 | 2.08 to 2.62 | 1.59 | 0.19 | 0.987 | Te 74% |
| 10 | 2.16 to 2.69 | 1.58 | 0.30 | 0.987 | Te 69% |
| 11 | 2.33 to 2.80 | 1.69 | 0.28 | 0.986 | Te 67% |
| 12 | 2.41 to 2.83 | 1.58 | 0.30 | 0.985 | Te 65% |
| 13 | 2.62 to 2.96 | 1.81 | 0.43 | 0.983 | Te 49% |
| 14 | 2.69 to 3.02 | 1.86 | 0.36 | 0.983 | Te 48% |
| 15 | 2.78 to 3.11 | 1.91 | 0.31 | 0.982 | Te 42% |
| 16 | 2.88 to 3.20 | 1.97 | 0.24 | 0.981 | Te 39% |
| 17 | 2.99 to 3.30 | 2.08 | 0.22 | 0.979 | Na 47% |
| 18 | 3.08 to 3.45 | 2.12 | 0.21 | 0.978 | Na 56% |
| 19 | 3.18 to 3.60 | 1.99 | 0.14 | 0.977 | Na 62% |
| 20 | 3.24 to 3.63 | 1.95 | 0.11 | 0.975 | Na 59% |
| 21 | 3.38 to 3.69 | 1.90 | 0.13 | 0.974 | Na 57% |
| 22 | 3.44 to 3.77 | 1.90 | 0.15 | 0.973 | Na 62% |
| 23 | 3.60 to 4.01 | 1.88 | 0.20 | 0.971 | Na 63% |
| 24 | 3.64 to 4.06 | 1.80 | 0.20 | 0.970 | Na 63% |
| 25 | 3.68 to 4.13 | 1.76 | 0.21 | 0.968 | Na 62% |
| 26 | 3.85 to 4.30 | 1.73 | 0.18 | 0.965 | Na 70% |
| 27 | 3.97 to 4.43 | 1.67 | 0.16 | 0.962 | Na 82% |
| 28 | 4.11 to 4.71 | 1.67 | 0.17 | 0.960 | Na 81% |
| 29 | 4.22 to 4.80 | 1.59 | 0.16 | 0.957 | Na 79% |
| 30 | 4.34 to 4.83 | 1.27 | 0.33 | 0.955 | Na 70% |
| 31 | 4.39 to 4.96 | 1.12 | 0.32 | 0.953 | Na 70% |
| 32 | 4.50 to 5.25 | 1.40 | 0.27 | 0.950 | Na 80% |
| 33 | 4.78 to 5.30 | 1.37 | 0.28 | 0.947 | Na 75% |
| 34 | 4.91 to 5.38 | 1.33 | 0.29 | 0.945 | Na 77% |
| 35 | 5.03 to 5.53 | 1.19 | 0.39 | 0.942 | Na 77% |
| 36 | 5.25 to 5.58 | 1.20 | 0.34 | 0.938 | Na 80% |
| 37 | 5.55 to 6.13 | 1.17 | 0.24 | 0.934 | Na 82% |
| 38 | 5.56 to 6.15 | 1.13 | 0.22 | 0.932 | Na 82% |
| 39 | 5.94 to 6.23 | 1.03 | 0.23 | 0.924 | Na 56% |
| 40 | 6.04 to 6.71 | 1.05 | 0.12 | 0.920 | Na 58% |
| 41 | 6.37 to 6.91 | 1.37 | 0.26 | 0.909 | F 62% |
| 42 | 6.53 to 7.00 | 1.39 | 0.31 | 0.906 | F 58% |
| 43 | 7.00 to 7.41 | 1.83 | 0.18 | 0.898 | F 77% |
| 44 | 7.08 to 7.54 | 1.93 | 0.36 | 0.895 | F 64% |
| 45 | 7.18 to 7.96 | 1.65 | 0.34 | 0.888 | F 63% |
| 46 | 7.34 to 7.98 | 1.93 | 0.28 | 0.884 | F 75% |
| 47 | 7.77 to 8.53 | 1.93 | 0.28 | 0.870 | F 71% |
| 48 | 7.79 to 8.55 | 1.84 | 0.25 | 0.868 | F 68% |
| 49 | 8.29 to 8.63 | 1.80 | 0.22 | 0.861 | F 63% |
| 50 | 8.37 to 8.63 | 1.77 | 0.25 | 0.860 | F 60% |
| 51 | 8.49 to 8.84 | 1.78 | 0.26 | 0.854 | F 62% |
| 52 | 8.65 to 9.35 | 1.54 | 0.16 | 0.844 | F 56% |
| 53 | 9.04 to 9.59 | 1.41 | 0.08 | 0.837 | Na 54% |
| 54 | 9.09 to 9.84 | 1.38 | 0.09 | 0.833 | Na 52% |

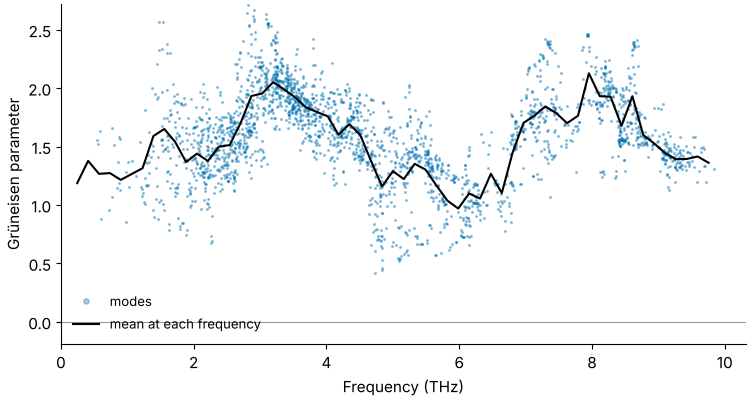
The volume Grüneisen parameters of 2,500 modes of F1 picked at random from the mesh, of which 8 lie outside the plot. A positive one softens as the crystal swells. Modes with a negative one hold 0.0% of the heat capacity at 300 K.

### Expansion to first order

Warming at a fixed cell builds up a thermal pressure, positive in compression, whose slope with temperature is Σ c·γᵢ/V over the modes, where c is a mode's heat capacity. Letting the cell yield turns that into α = S·Σ c·γ/V. At 300 K, Cv = 2.8316 k per atom and V = 21.986 Å³ per atom, so Cv/V = 1.7781 MPa/K.

| Direction | γ, weighted by heat capacity | Thermal pressure's slope (MPa/K) | α (10⁻⁶/K) |
| --- | --- | --- | --- |
| xx | 1.677 | 2.983 | 22.25 |
| yy | 1.586 | 2.820 | 30.98 |
| zz | 1.541 | 2.740 | 23.88 |
| yz | 0.000 | 0.000 | 0.00 |
| xz | 0.000 | 0.000 | 0.00 |
| xy | 0.000 | 0.000 | 0.00 |

The first three add up to a volume coefficient of 77.1×10⁻⁶/K, and the shears are engineering strains. The tensor's principal values are 22.2, 23.9, 31.0×10⁻⁶/K. Zero-point motion alone swells the static cell by 0.93% in volume. The heat capacity at constant pressure adds T·V·α·C·α, which is 0.1047 k per atom at 300 K.

| T (K) | γ = αBV/Cv | α along a (10⁻⁶/K) | along b | along c | α volume | Volume over the static one (%) | Cp (J/(K mol of atoms)) |
| --- | --- | --- | --- | --- | --- | --- | --- |
| 30 | 1.608 | 2.68 | 5.60 | 3.08 | 11.35 | 0.936 | 3.438 |
| 40 | 1.626 | 4.97 | 8.76 | 5.96 | 19.69 | 0.951 | 5.902 |
| 50 | 1.626 | 7.17 | 11.63 | 8.74 | 27.53 | 0.975 | 8.262 |
| 75 | 1.613 | 11.67 | 17.53 | 14.07 | 43.27 | 1.065 | 13.127 |
| 100 | 1.605 | 14.90 | 21.74 | 17.44 | 54.08 | 1.187 | 16.549 |
| 125 | 1.600 | 17.15 | 24.64 | 19.57 | 61.36 | 1.332 | 18.893 |
| 150 | 1.598 | 18.71 | 26.61 | 20.97 | 66.30 | 1.492 | 20.516 |
| 200 | 1.596 | 20.61 | 28.98 | 22.57 | 72.16 | 1.840 | 22.520 |
| 250 | 1.595 | 21.64 | 30.24 | 23.40 | 75.28 | 2.209 | 23.670 |
| 300 | 1.594 | 22.25 | 30.98 | 23.88 | 77.11 | 2.591 | 24.413 |
| 350 | 1.594 | 22.63 | 31.44 | 24.18 | 78.26 | 2.979 | 24.944 |
| 400 | 1.594 | 22.89 | 31.75 | 24.38 | 79.02 | 3.373 | 25.353 |
| 450 | 1.594 | 23.07 | 31.97 | 24.52 | 79.55 | 3.769 | 25.690 |
| 500 | 1.594 | 23.20 | 32.13 | 24.62 | 79.94 | 4.168 | 25.979 |
| 600 | 1.593 | 23.37 | 32.33 | 24.75 | 80.45 | 4.970 | 26.473 |
| 700 | 1.593 | 23.47 | 32.46 | 24.83 | 80.76 | 5.776 | 26.902 |

Under 30 K the mesh is too coarse for the few modes that count. By 800 K the strain from warming has passed 1.7% in the mean or 3% in one direction, and a theory of first order gives no value.

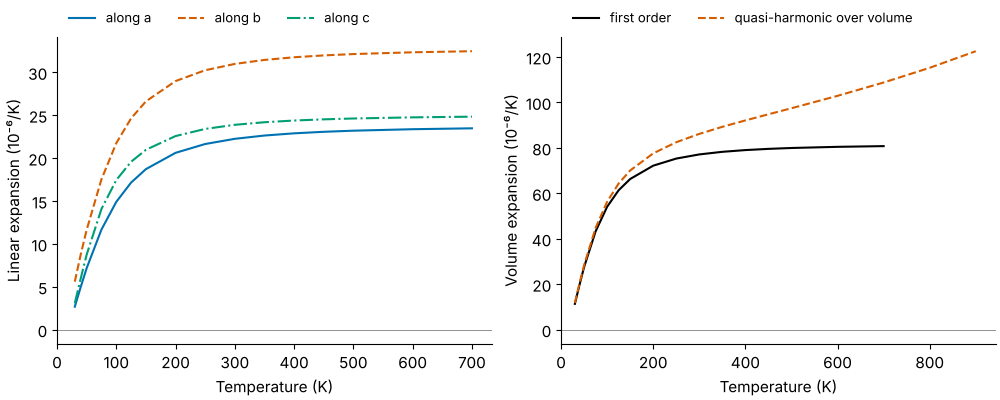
The coefficients of thermal expansion of F1, along the conventional cell's axes to first order (left) and of its volume (right). The first-order curves end before the strain from warming passes 1.7% in the mean or 3% in one direction. The quasi-harmonic curve ends where its least free energy leaves the volumes in the fit, or at 1,000 K.

### The quasi-harmonic approximation over volume

At each of these volumes the cell's shape and the atoms were relaxed in the static potential, and the phonons were calculated again. Energies are in meV per atom, the static one being measured from the static minimum.

| Change (%) | Volume (Å³/atom) | Static energy | Static pressure (GPa) | Lowest mode (THz) | Mean (THz) | Phonons' free energy at 0 K | 300 K | 600 K | 900 K | In the fit |
| --- | --- | --- | --- | --- | --- | --- | --- | --- | --- | --- |
| −3.5 | 21.216 | 3.30 | 1.422 | 0.27 | 5.043 | 31.28 | −23.89 | −159.13 | −334.10 | yes |
| −2.0 | 21.546 | 1.05 | 0.778 | 0.27 | 4.926 | 30.56 | −25.79 | −162.75 | −339.49 | yes |
| −1.0 | 21.766 | 0.26 | 0.378 | 0.26 | 4.847 | 30.07 | −27.15 | −165.35 | −343.36 | yes |
| 0.0 | 21.986 | 0.00 | 0.000 | 0.26 | 4.770 | 29.59 | −28.48 | −167.90 | −347.15 | yes |
| 1.0 | 22.206 | 0.25 | −0.357 | 0.25 | 4.694 | 29.12 | −29.80 | −170.43 | −350.92 | yes |
| 2.0 | 22.426 | 0.97 | −0.696 | 0.25 | 4.625 | 28.69 | −31.00 | −172.73 | −354.34 | yes |
| 3.5 | 22.755 | 2.90 | −1.174 | 0.25 | 4.521 | 28.05 | −32.87 | −176.34 | −359.71 | yes |
| 5.0 | 23.085 | 5.78 | −1.613 | 0.25 | 4.415 | 27.39 | −34.85 | −180.16 | −365.40 | yes |
| 7.0 | 23.525 | 10.95 | −2.146 | 0.24 | 4.279 | 26.54 | −37.49 | −185.26 | −373.01 | yes |
| 9.5 | 24.075 | 19.35 | −2.737 | 0.23 | 4.120 | 25.56 | −40.64 | −191.37 | −382.11 | yes |

The static energy is fitted by a third-order Birch–Murnaghan curve, which gives the calculated pressures within 0.01 GPa, and the phonons' free energy by a parabola, which misses it at 300 K by at most 0.079 meV per atom. Their sum F is least at the equilibrium volume. There B = V·∂²F/∂V², α = (∂s/∂V)/B with s the entropy, and Cp = Cv + T·V·B·α².

| T (K) | Volume (Å³/atom) | B (GPa) | α volume (10⁻⁶/K) | The same to first order | Cp (J/(K mol of atoms)) |
| --- | --- | --- | --- | --- | --- |
| 0 | 22.1903 | 36.0 | 0.0 | 0.0 | 0.000 |
| 50 | 22.2018 | 35.8 | 28.4 | 27.5 | 8.432 |
| 75 | 22.2225 | 35.6 | 44.8 | 43.3 | 13.329 |
| 100 | 22.2503 | 35.3 | 56.3 | 54.1 | 16.757 |
| 125 | 22.2839 | 35.0 | 64.3 | 61.4 | 19.097 |
| 150 | 22.3218 | 34.7 | 70.1 | 66.3 | 20.714 |
| 200 | 22.4047 | 34.1 | 77.6 | 72.2 | 22.713 |
| 250 | 22.4947 | 33.4 | 82.5 | 75.3 | 23.873 |
| 300 | 22.5897 | 32.7 | 86.2 | 77.1 | 24.643 |
| 350 | 22.6891 | 32.1 | 89.3 | 78.3 | 25.214 |
| 400 | 22.7920 | 31.4 | 92.1 | 79.0 | 25.679 |
| 450 | 22.8991 | 30.7 | 94.8 | 79.6 | 26.086 |
| 500 | 23.0092 | 30.0 | 97.4 | 79.9 | 26.462 |
| 600 | 23.2407 | 28.6 | 102.9 | 80.5 | 27.178 |
| 700 | 23.4879 | 27.2 | 108.8 | 80.8 | 27.906 |
| 800 | 23.7523 | 25.7 | 115.2 | none | 28.689 |
| 900 | 24.0360 | 24.2 | 122.5 | none | 29.562 |

By 1000 K the least free energy has left the volumes in the fit, and no value is given.

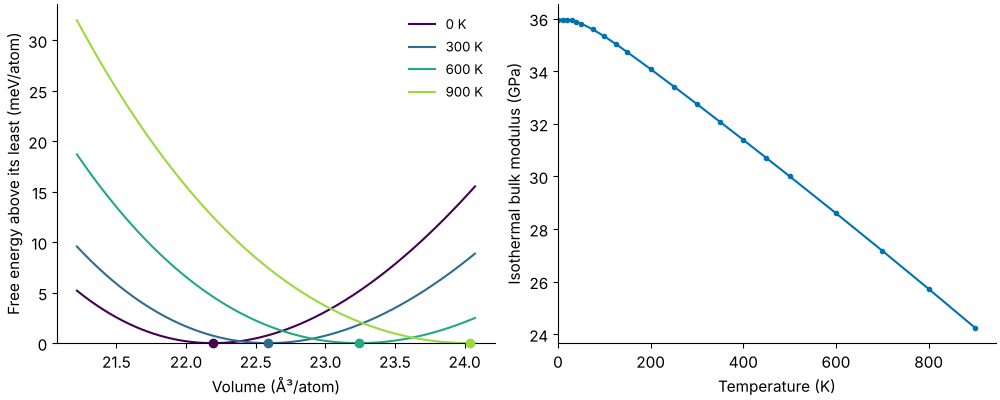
The fitted quasi-harmonic free energy of F1 against volume, each curve measured from its own lowest value, with a dot on each minimum that lies inside the range (left). The bulk modulus is the curvature at the minimum (right).

### Error bars

The first-order calculation was repeated with a supercell of 828 atoms, a mesh of 12×8×4 and strains of ±1.0%. Its lowest mode is 0.31 THz. At 300 K the two runs give the following.

| Run | α along a (10⁻⁶/K) | along b | along c | α volume | γ = αBV/Cv | Static B (GPa) | Cp (J/(K mol of atoms)) | Entropy (J/(K mol of atoms)) |
| --- | --- | --- | --- | --- | --- | --- | --- | --- |
| Main | 22.25 | 30.98 | 23.88 | 77.11 | 1.59 | 36.77 | 24.41 | 35.56 |
| Repeated | 21.01 | 31.38 | 23.89 | 76.28 | 1.58 | 36.81 | 24.40 | 35.56 |

The fit over volume was repeated without an outer volume.

| Fit | B (GPa) | α volume (10⁻⁶/K) |
| --- | --- | --- |
| All volumes | 32.75 | 86.15 |
| Without the smallest | 32.73 | 86.19 |
| Without the largest | 32.72 | 86.30 |

The potential was tested against r²SCAN+rVV10 in a cell of 18 atoms of F1, at rest and with every atom moved at random by about 0.06 Å along each axis, one way and then the opposite way. The part of the forces that changes sign is harmonic, and the part that keeps its sign is anharmonic.

| Part | DFT's rms force (eV/Å) | The potential's over DFT's, by least squares | Rms miss |
| --- | --- | --- | --- |
| Harmonic | 0.2052 | 0.96 | 5% |
| Anharmonic | 0.0183 | 0.95 | 17% |

Scaling each set of constants to match DFT gives a further row. The expansion goes as the cubic constants over the square of the harmonic ones, γ as their plain ratio, B as the harmonic ones, and the entropy as −1.5R times their logarithm.

| Value | Source | Arithmetic | Change |
| --- | --- | --- | --- |
| Volume expansion, first order (10⁻⁶/K) | supercell, mesh and strain | 76.28 − 77.11 | −0.83 |
| Volume expansion, first order (10⁻⁶/K) | the two theories | 86.15 − 77.11 | 9.04 |
| Volume expansion, first order (10⁻⁶/K) | the potential against DFT | 77.11 × (0.96²/0.95 − 1) | −2.31 |
| Volume expansion, quasi-harmonic over volume (10⁻⁶/K) | the two theories | 77.11 − 86.15 | −9.04 |
| Volume expansion, quasi-harmonic over volume (10⁻⁶/K) | the fit's range | 86.30 − 86.15 | 0.15 |
| Volume expansion, quasi-harmonic over volume (10⁻⁶/K) | the potential against DFT | 86.15 × (0.96²/0.95 − 1) | −2.58 |
| Grüneisen parameter, αBV/Cv | supercell, mesh and strain | 1.58 − 1.59 | −0.01 |
| Grüneisen parameter, αBV/Cv | the two theories | 9.04 × 0.0207, which is BV/Cv in 10⁶ K | 0.19 |
| Grüneisen parameter, αBV/Cv | the potential against DFT | 1.59 × (0.96/0.95 − 1) | 0.02 |
| Cp (J/(K mol of atoms)) | supercell, mesh and strain | 24.40 − 24.41 | −0.01 |
| Cp (J/(K mol of atoms)) | the expansion's bar | 2 × 9.37/77.11 × 0.87, which is Cp − Cv | 0.21 |
| Vibrational entropy (J/(K mol of atoms)) | supercell, mesh and strain | 35.56 − 35.56 | 0.00 |
| Vibrational entropy (J/(K mol of atoms)) | the potential against DFT | 1.5R × ln 0.96 | −0.51 |
| Static bulk modulus (GPa) | supercell, mesh and strain | 36.81 − 36.77 | 0.04 |
| Static bulk modulus (GPa) | the potential against DFT | 36.77 × (1/0.96 − 1) | 1.53 |
| Bulk modulus, quasi-harmonic over volume (GPa) | the fit's range | 32.72 − 32.75 | −0.03 |
| Bulk modulus, quasi-harmonic over volume (GPa) | the potential against DFT | 32.75 × (1/0.96 − 1) | 1.36 |

A value's bar is the root of the sum of the squares of its changes, and at least one in the last place that is printed.

## The polymorph's values

| At 300 K | Value | Error bar | The bar covers |
| --- | --- | --- | --- |
| Volume expansion, first order (10⁻⁶/K) | 77.1 | ±9.4 | supercell, mesh and strain; the two theories; the potential against DFT |
| Volume expansion, quasi-harmonic over volume (10⁻⁶/K) | 86.2 | ±9.4 | the two theories; the fit's range; the potential against DFT |
| Grüneisen parameter, αBV/Cv | 1.59 | ±0.19 | supercell, mesh and strain; the two theories; the potential against DFT |
| Cp (J/(K mol of atoms)) | 24.41 | ±0.21 | supercell, mesh and strain; the expansion's bar |
| Vibrational entropy (J/(K mol of atoms)) | 35.56 | ±0.51 | supercell, mesh and strain; the potential against DFT |
| Static bulk modulus (GPa) | 36.8 | ±1.5 | supercell, mesh and strain; the potential against DFT |
| Bulk modulus, quasi-harmonic over volume (GPa) | 32.7 | ±1.4 | the fit's range; the potential against DFT |
| Cp (J/(g K)) | 0.465 | ±0.004 | supercell, mesh and strain; the expansion's bar |
| Debye temperature of the hot limit, from the mean square frequency (K) | 328 | not calculated | nothing |

The linear expansion of F1 at 300 K, to first order and in 10⁻⁶/K, is:

| Run | Along a | Along b | Along c | Least principal value | Middle | Greatest |
| --- | --- | --- | --- | --- | --- | --- |
| Main | 22.2 | 31.0 | 23.9 | 22.2 | 23.9 | 31.0 |
| Repeated with other settings | 21.0 | 31.4 | 23.9 | 21.0 | 23.9 | 31.4 |

As a test, six supercells were drawn from the harmonic phonons' own distribution of displacements, with zero-point motion. This is the rms force that the harmonic constants miss in them, as a share of the whole, at the first of 100, 300 and 600 K where it passes 40%. The test's supercell is smaller than the phonons', and has harmonic constants of its own. A large share need not shift an element's mean frequency much.

| T (K) | All atoms of F1 | F | Na | Sr | Te |
| --- | --- | --- | --- | --- | --- |
| 600 | 44% | 47% | 46% | 32% | 41% |

No bar covers anharmonicity beyond the quasi-harmonic level or the functional's error. The test against DFT enters only as overall ratios of the forces in a fixed cell, and strains nothing, so the potential's error can be far over these bars, most of all in the bulk modulus. In F1 44% of the rms force at 600 K isn't harmonic, so its values at that temperature and above are rough. No separate long-range electric term is added to the phonons, so the splitting of longitudinal from transverse optical modes is missing at Γ and rough near it. Values above room temperature assume that the phase survives.
